# Ion migration: RbYbAu3, polymorph S27 (part 1 of 2)

The nominal charges in RbYbAu3 are Rb +1, Yb +2 and Au -1.

Barriers to a vacancy's hops by the climbing-image nudged elastic band, in a learned interatomic potential that is given the cell's charge. It asks whether any ion moves easily enough to conduct. Only single vacancies are followed. Interstitials, the cost of making a vacancy, its trapping by dopants, grain boundaries and electronic conduction are left out, and the nuclei are classical. In the r²SCAN+rVV10 relaxation this structure had no gap, though a hybrid functional may open one. In a true metal the charges are only nominal, and a real vacancy would be screened. No run with vacancies was made. No barrier was checked in DFT.

## The cell

The hops below are between the numbered atoms of the cell as the potential relaxed it.

Relaxed again in the learned potential, the cell has 40 atoms, with a = 4.698, b = 4.698 and c = 61.873 Å, α = 90.6°, β = 90.2° and γ = 120.0°. Its volume is 29.571 Å³ per atom, the same as in r²SCAN+rVV10. This is the smallest cell with its shortest edges, and all directions below refer to it.

| Atom | Element | x | y | z |
| --- | --- | --- | --- | --- |
| 1 | Rb | 0.1321 | 0.2267 | 0.8726 |
| 2 | Rb | 0.6412 | 0.6984 | 0.8032 |
| 3 | Rb | 0.2928 | 0.9793 | 0.4902 |
| 4 | Rb | 0.3188 | 0.0168 | 0.6682 |
| 5 | Rb | 0.9724 | 0.3513 | 0.7368 |
| 6 | Rb | 0.2190 | 0.3466 | 0.4167 |
| 7 | Rb | 0.1596 | 0.2663 | 0.0532 |
| 8 | Rb | 0.1915 | 0.3064 | 0.2362 |
| 9 | Yb | 0.1491 | 0.2525 | 0.9891 |
| 10 | Yb | 0.1410 | 0.2404 | 0.9345 |
| 11 | Yb | 0.3099 | 0.0041 | 0.6064 |
| 12 | Yb | 0.3018 | 0.9932 | 0.5520 |
| 13 | Yb | 0.2102 | 0.3325 | 0.3548 |
| 14 | Yb | 0.2020 | 0.3209 | 0.3002 |
| 15 | Yb | 0.1809 | 0.2920 | 0.1721 |
| 16 | Yb | 0.1710 | 0.2801 | 0.1173 |
| 17 | Au | 0.4783 | 0.9131 | 0.9616 |
| 18 | Au | 0.8116 | 0.5796 | 0.9615 |
| 19 | Au | 0.8194 | 0.5907 | 0.0122 |
| 20 | Au | 0.4860 | 0.9242 | 0.0122 |
| 21 | Au | 0.8041 | 0.5685 | 0.9109 |
| 22 | Au | 0.4708 | 0.9020 | 0.9109 |
| 23 | Au | 0.6392 | 0.6655 | 0.5792 |
| 24 | Au | 0.9725 | 0.3320 | 0.5792 |
| 25 | Au | 0.9801 | 0.3423 | 0.6299 |
| 26 | Au | 0.6467 | 0.6758 | 0.6299 |
| 27 | Au | 0.9649 | 0.3215 | 0.5285 |
| 28 | Au | 0.6316 | 0.6549 | 0.5285 |
| 29 | Au | 0.5395 | 0.9935 | 0.3278 |
| 30 | Au | 0.8728 | 0.6600 | 0.3278 |
| 31 | Au | 0.8804 | 0.6709 | 0.3784 |
| 32 | Au | 0.5470 | 0.0043 | 0.3784 |
| 33 | Au | 0.8652 | 0.6492 | 0.2772 |
| 34 | Au | 0.5318 | 0.9827 | 0.2772 |
| 35 | Au | 0.5094 | 0.9529 | 0.1447 |
| 36 | Au | 0.8427 | 0.6194 | 0.1447 |
| 37 | Au | 0.8513 | 0.6303 | 0.1952 |
| 38 | Au | 0.5179 | 0.9637 | 0.1952 |
| 39 | Au | 0.8339 | 0.6084 | 0.0942 |
| 40 | Au | 0.5005 | 0.9418 | 0.0942 |

## Hops of an Rb vacancy

Taking out one Rb ion leaves a cell of charge -1, by the nominal charges, and that was given to the potential. The box was 3×3×1 cells, with 360 sites and a width of 12.2 Å. All energies are differences at one charge. In P1 the cell's 8 Rb sites are of 8 kinds, with 38 distinct hops of up to 6.5 Å. The shortest, and any others needed to join the sites, were calculated, 28 in all. A longer hop, or a way through another element's sites, can be easier, so the barriers below are upper bounds in that respect.

For each hop both ends were relaxed, and a band of seven images between them was relaxed with its highest image climbing to the saddle, until no nudged force was over 0.03 eV/Å. Each band follows, with the moving ion's fractional coordinates. Energies are measured from the lowest point of all the bands, which is the vacancy's lowest form and can lie between two sites. A band can settle on a ridge or fail to converge, so those that failed, and those within 0.25 eV of the highest crossing, were tried twice more from other starts. The lowest is kept.

Hop 1 takes the ion from the site of atom 1 in cell [−1 0 0] to that of atom 1. At the highest image its neighbours are Au at 3.26, Au at 3.26, Rb at 4.15, Rb at 4.16, Au at 4.48, Au at 4.48 Å.

| Path (Å) | x | y | z | Energy (eV) |
| --- | --- | --- | --- | --- |
| 0.00 | -0.847 | 0.228 | 0.872 | 1.040 |
| 0.63 | -0.748 | 0.227 | 0.871 | 1.093 |
| 1.27 | -0.624 | 0.226 | 0.869 | 1.260 |
| 1.90 | -0.496 | 0.225 | 0.867 | 1.412 |
| 2.53 | -0.365 | 0.225 | 0.867 | 1.473 |
| 3.16 | -0.233 | 0.227 | 0.868 | 1.408 |
| 3.78 | -0.106 | 0.227 | 0.869 | 1.256 |
| 4.41 | 0.018 | 0.227 | 0.871 | 1.092 |
| 5.05 | 0.115 | 0.228 | 0.872 | 1.041 |

Hop 2 takes the ion from the site of atom 2 in cell [−1 0 0] to that of atom 2. At the highest image its neighbours are Rb at 4.52, Rb at 4.55, Rb at 4.66, Rb at 4.91, Rb at 4.91, Rb at 5.24 Å. The tries that converged had saddles at 0.074, 0.074 and 0.074 eV.

| Path (Å) | x | y | z | Energy (eV) |
| --- | --- | --- | --- | --- |
| 0.00 | -0.335 | 0.703 | 0.803 | 0.002 |
| 0.69 | -0.238 | 0.693 | 0.803 | 0.007 |
| 1.38 | -0.122 | 0.697 | 0.803 | 0.030 |
| 2.06 | 0.008 | 0.709 | 0.803 | 0.059 |
| 2.73 | 0.150 | 0.727 | 0.803 | 0.074 |
| 3.41 | 0.285 | 0.728 | 0.803 | 0.063 |
| 4.09 | 0.408 | 0.723 | 0.803 | 0.035 |
| 4.77 | 0.518 | 0.714 | 0.803 | 0.009 |
| 5.46 | 0.617 | 0.704 | 0.803 | 0.002 |

Hop 3 takes the ion from the site of atom 3 in cell [−1 0 0] to that of atom 3. At the highest image its neighbours are Au at 3.27, Au at 3.27, Rb at 4.17, Rb at 4.18, Au at 4.49, Au at 4.50 Å.

| Path (Å) | x | y | z | Energy (eV) |
| --- | --- | --- | --- | --- |
| 0.00 | -0.692 | 0.977 | 0.490 | 0.977 |
| 0.60 | -0.580 | 0.978 | 0.489 | 1.042 |
| 1.20 | -0.460 | 0.978 | 0.487 | 1.207 |
| 1.80 | -0.337 | 0.976 | 0.485 | 1.356 |
| 2.41 | -0.211 | 0.974 | 0.484 | 1.417 |
| 3.01 | -0.085 | 0.973 | 0.485 | 1.362 |
| 3.62 | 0.041 | 0.974 | 0.487 | 1.213 |
| 4.23 | 0.164 | 0.975 | 0.489 | 1.045 |
| 4.84 | 0.278 | 0.978 | 0.490 | 0.978 |

Hop 4 takes the ion from the site of atom 4 in cell [−1 0 0] to that of atom 4. At the highest image its neighbours are Au at 3.26, Au at 3.28, Rb at 4.15, Rb at 4.18, Au at 4.47, Au at 4.48 Å.

| Path (Å) | x | y | z | Energy (eV) |
| --- | --- | --- | --- | --- |
| 0.00 | -0.667 | 0.016 | 0.668 | 1.030 |
| 0.63 | -0.569 | 0.013 | 0.670 | 1.080 |
| 1.25 | -0.448 | 0.010 | 0.672 | 1.242 |
| 1.88 | -0.320 | 0.009 | 0.674 | 1.400 |
| 2.52 | -0.187 | 0.007 | 0.674 | 1.467 |
| 3.14 | -0.056 | 0.009 | 0.674 | 1.405 |
| 3.77 | 0.074 | 0.011 | 0.672 | 1.251 |
| 4.40 | 0.199 | 0.013 | 0.670 | 1.086 |
| 5.03 | 0.302 | 0.016 | 0.668 | 1.031 |

Hop 5 takes the ion from the site of atom 5 in cell [−1 0 0] to that of atom 5. At the highest image its neighbours are Rb at 4.50, Rb at 4.54, Rb at 4.56, Rb at 4.59, Rb at 5.21, Rb at 5.26 Å. The tries that converged had saddles at 0.085, 0.085 and 0.085 eV.

| Path (Å) | x | y | z | Energy (eV) |
| --- | --- | --- | --- | --- |
| 0.00 | -0.005 | 0.359 | 0.737 | 0.001 |
| 0.69 | 0.098 | 0.359 | 0.738 | 0.007 |
| 1.37 | 0.214 | 0.359 | 0.738 | 0.036 |
| 2.05 | 0.341 | 0.355 | 0.739 | 0.069 |
| 2.72 | 0.477 | 0.352 | 0.739 | 0.085 |
| 3.39 | 0.617 | 0.359 | 0.739 | 0.070 |
| 4.06 | 0.743 | 0.361 | 0.738 | 0.036 |
| 4.73 | 0.856 | 0.362 | 0.737 | 0.008 |
| 5.40 | 0.956 | 0.357 | 0.737 | 0.002 |

Hop 6 takes the ion from the site of atom 6 in cell [−1 0 0] to that of atom 6. At the highest image its neighbours are Au at 3.26, Au at 3.27, Rb at 4.17, Rb at 4.19, Au at 4.49, Au at 4.51 Å.

| Path (Å) | x | y | z | Energy (eV) |
| --- | --- | --- | --- | --- |
| 0.00 | -0.771 | 0.347 | 0.417 | 1.001 |
| 0.60 | -0.661 | 0.350 | 0.418 | 1.058 |
| 1.21 | -0.538 | 0.353 | 0.420 | 1.226 |
| 1.83 | -0.411 | 0.353 | 0.422 | 1.383 |
| 2.43 | -0.284 | 0.352 | 0.423 | 1.443 |
| 3.05 | -0.155 | 0.350 | 0.422 | 1.385 |
| 3.67 | -0.029 | 0.348 | 0.420 | 1.230 |
| 4.28 | 0.094 | 0.347 | 0.418 | 1.060 |
| 4.90 | 0.206 | 0.349 | 0.417 | 0.998 |

Hop 7 takes the ion from the site of atom 7 in cell [−1 0 0] to that of atom 7. At the highest image its neighbours are Au at 3.24, Au at 3.25, Au at 3.25, Au at 3.25, Rb at 4.08, Rb at 4.12 Å.

| Path (Å) | x | y | z | Energy (eV) |
| --- | --- | --- | --- | --- |
| 0.00 | -0.827 | 0.265 | 0.053 | 2.149 |
| 0.69 | -0.744 | 0.268 | 0.053 | 2.197 |
| 1.38 | -0.614 | 0.270 | 0.053 | 2.419 |
| 2.07 | -0.474 | 0.271 | 0.053 | 2.686 |
| 2.76 | -0.330 | 0.271 | 0.053 | 2.807 |
| 3.45 | -0.186 | 0.271 | 0.053 | 2.667 |
| 4.13 | -0.049 | 0.270 | 0.053 | 2.399 |
| 4.81 | 0.076 | 0.268 | 0.053 | 2.190 |
| 5.48 | 0.149 | 0.265 | 0.053 | 2.148 |

Hop 8 takes the ion from the site of atom 8 in cell [−1 0 0] to that of atom 8. At the highest image its neighbours are Au at 3.24, Au at 3.24, Au at 3.24, Au at 3.25, Rb at 4.10, Rb at 4.11 Å.

| Path (Å) | x | y | z | Energy (eV) |
| --- | --- | --- | --- | --- |
| 0.00 | -0.798 | 0.307 | 0.236 | 2.151 |
| 0.68 | -0.725 | 0.307 | 0.236 | 2.189 |
| 1.36 | -0.599 | 0.307 | 0.236 | 2.397 |
| 2.06 | -0.459 | 0.308 | 0.236 | 2.667 |
| 2.76 | -0.312 | 0.308 | 0.236 | 2.806 |
| 3.45 | -0.168 | 0.307 | 0.236 | 2.678 |
| 4.14 | -0.029 | 0.307 | 0.236 | 2.412 |
| 4.82 | 0.097 | 0.307 | 0.236 | 2.196 |
| 5.51 | 0.176 | 0.307 | 0.236 | 2.149 |

Hop 9 takes the ion from the site of atom 2 in cell [0 −1 0] to that of atom 2. At the highest image its neighbours are Rb at 4.50, Rb at 4.56, Rb at 4.57, Rb at 4.89, Rb at 4.94, Rb at 5.23 Å. The tries that converged had saddles at 0.073, 0.073 and 0.073 eV.

| Path (Å) | x | y | z | Energy (eV) |
| --- | --- | --- | --- | --- |
| 0.00 | 0.641 | -0.277 | 0.803 | 0.002 |
| 0.66 | 0.632 | -0.181 | 0.803 | 0.007 |
| 1.33 | 0.624 | -0.071 | 0.803 | 0.032 |
| 2.00 | 0.620 | 0.054 | 0.803 | 0.061 |
| 2.68 | 0.624 | 0.192 | 0.803 | 0.073 |
| 3.36 | 0.635 | 0.334 | 0.803 | 0.058 |
| 4.04 | 0.647 | 0.469 | 0.803 | 0.030 |
| 4.72 | 0.649 | 0.586 | 0.803 | 0.007 |
| 5.39 | 0.641 | 0.685 | 0.803 | 0.003 |

Hop 10 takes the ion from the site of atom 4 in cell [0 −1 0] to that of atom 4. At the highest image its neighbours are Au at 3.26, Au at 3.28, Rb at 4.14, Rb at 4.17, Au at 4.47, Au at 4.48 Å.

| Path (Å) | x | y | z | Energy (eV) |
| --- | --- | --- | --- | --- |
| 0.00 | 0.317 | -0.968 | 0.668 | 1.031 |
| 0.63 | 0.321 | -0.870 | 0.669 | 1.080 |
| 1.26 | 0.324 | -0.745 | 0.672 | 1.243 |
| 1.91 | 0.325 | -0.612 | 0.673 | 1.402 |
| 2.55 | 0.327 | -0.476 | 0.674 | 1.466 |
| 3.19 | 0.326 | -0.343 | 0.673 | 1.397 |
| 3.83 | 0.323 | -0.215 | 0.671 | 1.237 |
| 4.46 | 0.321 | -0.093 | 0.669 | 1.076 |
| 5.08 | 0.319 | -0.001 | 0.668 | 1.028 |

Hop 11 takes the ion from the site of atom 8 in cell [0 −1 0] to that of atom 8. At the highest image its neighbours are Au at 3.24, Au at 3.24, Au at 3.25, Au at 3.25, Rb at 4.10, Rb at 4.10 Å.

| Path (Å) | x | y | z | Energy (eV) |
| --- | --- | --- | --- | --- |
| 0.00 | 0.189 | -0.681 | 0.236 | 2.149 |
| 0.68 | 0.190 | -0.595 | 0.236 | 2.204 |
| 1.36 | 0.190 | -0.467 | 0.236 | 2.429 |
| 2.03 | 0.190 | -0.330 | 0.236 | 2.690 |
| 2.69 | 0.190 | -0.192 | 0.236 | 2.810 |
| 3.35 | 0.190 | -0.054 | 0.236 | 2.688 |
| 4.02 | 0.190 | 0.082 | 0.236 | 2.427 |
| 4.70 | 0.189 | 0.210 | 0.236 | 2.204 |
| 5.38 | 0.189 | 0.295 | 0.236 | 2.150 |

Hop 12 takes the ion from the site of atom 1 in cell [0 −1 0] to that of atom 1. At the highest image its neighbours are Au at 3.26, Au at 3.26, Rb at 4.16, Rb at 4.16, Au at 4.48, Au at 4.48 Å.

| Path (Å) | x | y | z | Energy (eV) |
| --- | --- | --- | --- | --- |
| 0.00 | 0.133 | -0.753 | 0.872 | 1.041 |
| 0.64 | 0.134 | -0.657 | 0.871 | 1.091 |
| 1.27 | 0.133 | -0.534 | 0.869 | 1.256 |
| 1.90 | 0.132 | -0.407 | 0.868 | 1.408 |
| 2.53 | 0.134 | -0.275 | 0.867 | 1.473 |
| 3.16 | 0.135 | -0.143 | 0.867 | 1.411 |
| 3.79 | 0.135 | -0.014 | 0.869 | 1.259 |
| 4.42 | 0.134 | 0.111 | 0.871 | 1.092 |
| 5.06 | 0.135 | 0.210 | 0.872 | 1.041 |

Hop 13 takes the ion from the site of atom 3 in cell [0 −1 0] to that of atom 3. At the highest image its neighbours are Au at 3.26, Au at 3.26, Rb at 4.17, Rb at 4.18, Rb at 4.30, Au at 4.48 Å.

| Path (Å) | x | y | z | Energy (eV) |
| --- | --- | --- | --- | --- |
| 0.00 | 0.291 | -0.010 | 0.490 | 0.978 |
| 0.62 | 0.291 | 0.104 | 0.489 | 1.049 |
| 1.23 | 0.291 | 0.228 | 0.487 | 1.226 |
| 1.85 | 0.291 | 0.355 | 0.485 | 1.384 |
| 2.45 | 0.291 | 0.481 | 0.485 | 1.437 |
| 3.05 | 0.290 | 0.607 | 0.485 | 1.368 |
| 3.65 | 0.289 | 0.730 | 0.487 | 1.210 |
| 4.24 | 0.290 | 0.850 | 0.489 | 1.044 |
| 4.84 | 0.293 | 0.962 | 0.490 | 0.975 |

Hop 14 takes the ion from the site of atom 5 in cell [0 −1 0] to that of atom 5. At the highest image its neighbours are Rb at 4.53, Rb at 4.56, Rb at 4.58, Rb at 4.60, Rb at 5.20, Rb at 5.23 Å. The tries that converged had saddles at 0.083, 0.084 and 0.084 eV.

| Path (Å) | x | y | z | Energy (eV) |
| --- | --- | --- | --- | --- |
| 0.00 | 0.975 | -0.626 | 0.737 | 0.002 |
| 0.69 | 0.976 | -0.521 | 0.737 | 0.007 |
| 1.38 | 0.975 | -0.406 | 0.738 | 0.034 |
| 2.06 | 0.979 | -0.278 | 0.739 | 0.068 |
| 2.74 | 0.982 | -0.140 | 0.739 | 0.083 |
| 3.41 | 0.981 | -0.005 | 0.738 | 0.068 |
| 4.09 | 0.978 | 0.119 | 0.738 | 0.035 |
| 4.77 | 0.979 | 0.235 | 0.737 | 0.008 |
| 5.46 | 0.977 | 0.340 | 0.737 | 0.001 |

Hop 15 takes the ion from the site of atom 6 in cell [0 −1 0] to that of atom 6. At the highest image its neighbours are Au at 3.25, Au at 3.26, Rb at 4.16, Rb at 4.19, Rb at 4.29, Au at 4.45 Å.

| Path (Å) | x | y | z | Energy (eV) |
| --- | --- | --- | --- | --- |
| 0.00 | 0.216 | -0.639 | 0.417 | 0.998 |
| 0.62 | 0.215 | -0.525 | 0.418 | 1.069 |
| 1.23 | 0.214 | -0.401 | 0.420 | 1.246 |
| 1.85 | 0.213 | -0.274 | 0.422 | 1.406 |
| 2.46 | 0.212 | -0.147 | 0.422 | 1.464 |
| 3.06 | 0.211 | -0.022 | 0.422 | 1.399 |
| 3.66 | 0.212 | 0.102 | 0.420 | 1.237 |
| 4.25 | 0.214 | 0.222 | 0.418 | 1.065 |
| 4.84 | 0.215 | 0.331 | 0.417 | 0.996 |

Hop 16 takes the ion from the site of atom 7 in cell [0 −1 0] to that of atom 7. At the highest image its neighbours are Au at 3.24, Au at 3.24, Au at 3.25, Au at 3.25, Rb at 4.10, Rb at 4.10 Å.

| Path (Å) | x | y | z | Energy (eV) |
| --- | --- | --- | --- | --- |
| 0.00 | 0.162 | -0.721 | 0.053 | 2.149 |
| 0.67 | 0.161 | -0.649 | 0.053 | 2.186 |
| 1.35 | 0.161 | -0.525 | 0.053 | 2.392 |
| 2.04 | 0.161 | -0.386 | 0.053 | 2.662 |
| 2.75 | 0.161 | -0.238 | 0.053 | 2.805 |
| 3.44 | 0.161 | -0.094 | 0.053 | 2.682 |
| 4.13 | 0.161 | 0.046 | 0.053 | 2.413 |
| 4.83 | 0.161 | 0.176 | 0.053 | 2.193 |
| 5.54 | 0.161 | 0.254 | 0.053 | 2.149 |

Hop 17 takes the ion from the site of atom 1 in cell [−1 −1 0] to that of atom 1. At the highest image its neighbours are Au at 3.27, Au at 3.28, Rb at 4.16, Rb at 4.18, Rb at 4.40, Au at 4.51 Å.

| Path (Å) | x | y | z | Energy (eV) |
| --- | --- | --- | --- | --- |
| 0.00 | -0.849 | -0.754 | 0.872 | 1.040 |
| 0.68 | -0.766 | -0.672 | 0.872 | 1.087 |
| 1.34 | -0.641 | -0.546 | 0.869 | 1.252 |
| 2.01 | -0.507 | -0.412 | 0.867 | 1.421 |
| 2.67 | -0.370 | -0.272 | 0.866 | 1.491 |
| 3.34 | -0.230 | -0.135 | 0.867 | 1.425 |
| 4.00 | -0.094 | 0.000 | 0.869 | 1.256 |
| 4.67 | 0.032 | 0.126 | 0.872 | 1.090 |
| 5.35 | 0.117 | 0.210 | 0.873 | 1.040 |

Hop 18 takes the ion from the site of atom 2 in cell [−1 −1 0] to that of atom 2. At the highest image its neighbours are Rb at 4.47, Rb at 4.51, Rb at 4.61, Rb at 4.70, Rb at 5.12, Rb at 5.15 Å. The tries that converged had saddles at 0.093, 0.092 and 0.092 eV.

| Path (Å) | x | y | z | Energy (eV) |
| --- | --- | --- | --- | --- |
| 0.00 | -0.338 | -0.279 | 0.804 | 0.001 |
| 0.72 | -0.230 | -0.184 | 0.802 | 0.011 |
| 1.43 | -0.111 | -0.077 | 0.801 | 0.040 |
| 2.14 | 0.018 | 0.045 | 0.800 | 0.075 |
| 2.83 | 0.160 | 0.181 | 0.800 | 0.092 |
| 3.53 | 0.299 | 0.323 | 0.800 | 0.076 |
| 4.24 | 0.422 | 0.455 | 0.801 | 0.041 |
| 4.96 | 0.531 | 0.576 | 0.802 | 0.011 |
| 5.69 | 0.625 | 0.686 | 0.803 | 0.004 |

Hop 19 takes the ion from the site of atom 4 in cell [−1 −1 0] to that of atom 4. At the highest image its neighbours are Au at 3.26, Au at 3.28, Rb at 4.14, Rb at 4.18, Au at 4.47, Rb at 4.47 Å.

| Path (Å) | x | y | z | Energy (eV) |
| --- | --- | --- | --- | --- |
| 0.00 | -0.663 | -0.965 | 0.668 | 1.028 |
| 0.62 | -0.564 | -0.864 | 0.670 | 1.086 |
| 1.24 | -0.442 | -0.739 | 0.672 | 1.250 |
| 1.87 | -0.315 | -0.610 | 0.674 | 1.405 |
| 2.50 | -0.183 | -0.477 | 0.674 | 1.468 |
| 3.14 | -0.049 | -0.345 | 0.674 | 1.400 |
| 3.76 | 0.079 | -0.219 | 0.672 | 1.244 |
| 4.39 | 0.202 | -0.098 | 0.670 | 1.083 |
| 5.00 | 0.301 | -0.002 | 0.668 | 1.028 |

Hop 20 takes the ion from the site of atom 8 in cell [−1 −1 0] to that of atom 8. At the highest image its neighbours are Au at 3.24, Au at 3.24, Au at 3.24, Au at 3.24, Rb at 4.09, Rb at 4.10 Å.

| Path (Å) | x | y | z | Energy (eV) |
| --- | --- | --- | --- | --- |
| 0.00 | -0.796 | -0.679 | 0.236 | 2.146 |
| 0.69 | -0.714 | -0.598 | 0.236 | 2.200 |
| 1.37 | -0.587 | -0.470 | 0.236 | 2.421 |
| 2.05 | -0.449 | -0.333 | 0.236 | 2.684 |
| 2.73 | -0.307 | -0.191 | 0.236 | 2.806 |
| 3.43 | -0.161 | -0.045 | 0.236 | 2.668 |
| 4.11 | -0.023 | 0.093 | 0.236 | 2.399 |
| 4.78 | 0.102 | 0.218 | 0.236 | 2.190 |
| 5.45 | 0.178 | 0.295 | 0.236 | 2.149 |

Hop 21 takes the ion from the site of atom 3 in cell [−1 −1 0] to that of atom 3. At the highest image its neighbours are Au at 3.27, Au at 3.27, Rb at 4.17, Rb at 4.18, Au at 4.47, Au at 4.49 Å.

| Path (Å) | x | y | z | Energy (eV) |
| --- | --- | --- | --- | --- |
| 0.00 | -0.690 | -0.007 | 0.490 | 0.977 |
| 0.59 | -0.581 | 0.100 | 0.489 | 1.040 |
| 1.18 | -0.463 | 0.217 | 0.487 | 1.201 |
| 1.77 | -0.341 | 0.339 | 0.485 | 1.350 |
| 2.38 | -0.216 | 0.465 | 0.484 | 1.415 |
| 2.99 | -0.088 | 0.595 | 0.485 | 1.364 |
| 3.61 | 0.040 | 0.723 | 0.487 | 1.214 |
| 4.23 | 0.165 | 0.849 | 0.489 | 1.043 |
| 4.86 | 0.280 | 0.965 | 0.490 | 0.978 |

Hop 22 takes the ion from the site of atom 5 in cell [−1 −1 0] to that of atom 5. At the highest image its neighbours are Rb at 4.50, Rb at 4.56, Rb at 4.58, Rb at 4.58, Rb at 5.23, Rb at 5.25 Å. The tries that converged had saddles at 0.085, 0.085 and 0.085 eV.

| Path (Å) | x | y | z | Energy (eV) |
| --- | --- | --- | --- | --- |
| 0.00 | -0.006 | -0.626 | 0.737 | 0.001 |
| 0.70 | 0.092 | -0.520 | 0.738 | 0.008 |
| 1.40 | 0.208 | -0.403 | 0.738 | 0.036 |
| 2.08 | 0.335 | -0.273 | 0.739 | 0.070 |
| 2.75 | 0.473 | -0.136 | 0.739 | 0.085 |
| 3.43 | 0.611 | -0.001 | 0.739 | 0.070 |
| 4.11 | 0.737 | 0.124 | 0.739 | 0.037 |
| 4.79 | 0.852 | 0.236 | 0.738 | 0.009 |
| 5.47 | 0.953 | 0.337 | 0.737 | 0.000 |

Hop 23 takes the ion from the site of atom 6 in cell [−1 −1 0] to that of atom 6. At the highest image its neighbours are Au at 3.27, Au at 3.27, Rb at 4.17, Rb at 4.18, Au at 4.50, Au at 4.51 Å.

| Path (Å) | x | y | z | Energy (eV) |
| --- | --- | --- | --- | --- |
| 0.00 | -0.769 | -0.639 | 0.417 | 0.997 |
| 0.60 | -0.656 | -0.527 | 0.418 | 1.064 |
| 1.20 | -0.535 | -0.406 | 0.420 | 1.231 |
| 1.80 | -0.410 | -0.281 | 0.422 | 1.382 |
| 2.40 | -0.285 | -0.155 | 0.423 | 1.442 |
| 3.00 | -0.160 | -0.029 | 0.422 | 1.387 |
| 3.61 | -0.036 | 0.097 | 0.420 | 1.239 |
| 4.22 | 0.086 | 0.218 | 0.418 | 1.068 |
| 4.82 | 0.200 | 0.330 | 0.417 | 0.996 |

Hop 24 takes the ion from the site of atom 7 in cell [−1 −1 0] to that of atom 7. At the highest image its neighbours are Au at 3.24, Au at 3.24, Au at 3.24, Au at 3.24, Rb at 4.10, Rb at 4.10 Å.

| Path (Å) | x | y | z | Energy (eV) |
| --- | --- | --- | --- | --- |
| 0.00 | -0.826 | -0.721 | 0.053 | 2.149 |
| 0.66 | -0.745 | -0.640 | 0.053 | 2.195 |
| 1.33 | -0.620 | -0.515 | 0.053 | 2.409 |
| 2.01 | -0.482 | -0.376 | 0.053 | 2.677 |
| 2.70 | -0.338 | -0.233 | 0.053 | 2.806 |
| 3.36 | -0.200 | -0.095 | 0.053 | 2.684 |
| 4.03 | -0.065 | 0.040 | 0.053 | 2.425 |
| 4.70 | 0.062 | 0.167 | 0.053 | 2.203 |
| 5.37 | 0.147 | 0.254 | 0.053 | 2.148 |

Hop 25 takes the ion from the site of atom 2 in cell [−1 −1 0] to that of atom 1. At the highest image its neighbours are Rb at 4.33, Rb at 4.53, Rb at 4.75, Rb at 4.77, Rb at 4.94, Rb at 4.97 Å.

| Path (Å) | x | y | z | Energy (eV) |
| --- | --- | --- | --- | --- |
| 0.00 | -0.351 | -0.287 | 0.805 | 1.040 |
| 0.77 | -0.291 | -0.228 | 0.813 | 1.043 |
| 1.54 | -0.232 | -0.159 | 0.823 | 1.056 |
| 2.25 | -0.181 | -0.105 | 0.834 | 1.014 |
| 2.97 | -0.126 | -0.046 | 0.844 | 0.852 |
| 3.70 | -0.070 | 0.015 | 0.855 | 0.532 |
| 4.44 | 0.016 | 0.103 | 0.864 | 0.189 |
| 5.18 | 0.118 | 0.210 | 0.871 | 0.008 |
| 5.93 | 0.131 | 0.225 | 0.872 | 0.002 |

Hop 26 takes the ion from the site of atom 5 in cell [−1 0 0] to that of atom 2. At the highest image its neighbours are Rb at 4.51, Rb at 4.51, Rb at 4.52, Rb at 4.54, Rb at 5.10, Rb at 5.13 Å. The tries that converged had saddles at 0.075, 0.076 and 0.081 eV.

| Path (Å) | x | y | z | Energy (eV) |
| --- | --- | --- | --- | --- |
| 0.00 | -0.020 | 0.357 | 0.737 | 0.003 |
| 0.74 | 0.048 | 0.395 | 0.744 | 0.009 |
| 1.47 | 0.125 | 0.436 | 0.752 | 0.037 |
| 2.18 | 0.210 | 0.481 | 0.761 | 0.065 |
| 2.88 | 0.310 | 0.535 | 0.770 | 0.075 |
| 3.58 | 0.408 | 0.587 | 0.779 | 0.066 |
| 4.28 | 0.494 | 0.631 | 0.788 | 0.039 |
| 5.00 | 0.569 | 0.670 | 0.796 | 0.010 |
| 5.73 | 0.630 | 0.698 | 0.803 | 0.001 |

Hop 27 takes the ion from the site of atom 6 in cell [0 1 0] to that of atom 3. At the highest image its neighbours are Rb at 4.44, Rb at 4.46, Rb at 4.74, Rb at 4.82, Au at 4.85, Au at 4.91 Å.

| Path (Å) | x | y | z | Energy (eV) |
| --- | --- | --- | --- | --- |
| 0.00 | 0.217 | 1.346 | 0.417 | 0.976 |
| 0.67 | 0.227 | 1.283 | 0.424 | 1.096 |
| 1.34 | 0.233 | 1.229 | 0.433 | 1.430 |
| 2.01 | 0.238 | 1.193 | 0.443 | 1.741 |
| 2.69 | 0.244 | 1.157 | 0.454 | 1.863 |
| 3.37 | 0.253 | 1.122 | 0.464 | 1.738 |
| 4.04 | 0.264 | 1.087 | 0.474 | 1.432 |
| 4.71 | 0.279 | 1.034 | 0.484 | 1.106 |
| 5.38 | 0.293 | 0.977 | 0.490 | 0.996 |

Hop 28 takes the ion from the site of atom 5 in cell [0 0 0] to that of atom 4. At the highest image its neighbours are Rb at 4.43, Rb at 4.45, Rb at 4.58, Rb at 4.59, Rb at 4.87, Rb at 4.89 Å.

| Path (Å) | x | y | z | Energy (eV) |
| --- | --- | --- | --- | --- |
| 0.00 | 0.970 | 0.356 | 0.736 | 1.031 |
| 1.02 | 0.879 | 0.309 | 0.729 | 1.038 |
| 2.04 | 0.776 | 0.253 | 0.716 | 1.070 |
| 2.80 | 0.703 | 0.215 | 0.705 | 1.015 |
| 3.56 | 0.627 | 0.175 | 0.694 | 0.801 |
| 4.34 | 0.540 | 0.130 | 0.683 | 0.434 |
| 5.11 | 0.425 | 0.069 | 0.674 | 0.104 |
| 5.86 | 0.344 | 0.027 | 0.670 | 0.001 |
| 6.61 | 0.319 | 0.017 | 0.669 | 0.000 |

A hop's forward barrier is its saddle less its start, and its backward one the saddle less its end. The last column is the furthest that any other atom ends from where it began, which is large when the hop rearranges its surroundings.

| Hop | Length (Å) | Start (eV) | Saddle (eV) | End (eV) | Forward (eV) | Back (eV) | Steps | Others move (Å) |
| --- | --- | --- | --- | --- | --- | --- | --- | --- |
| 1 | 4.70 | 1.040 | 1.473 | 1.041 | 0.433 | 0.432 | 31 | 0.19 |
| 2 | 4.70 | 0.002 | 0.074 | 0.002 | 0.072 | 0.072 | 31 | 0.21 |
| 3 | 4.70 | 0.977 | 1.417 | 0.978 | 0.440 | 0.439 | 36 | 0.12 |
| 4 | 4.70 | 1.030 | 1.467 | 1.031 | 0.437 | 0.436 | 35 | 0.14 |
| 5 | 4.70 | 0.001 | 0.085 | 0.002 | 0.084 | 0.083 | 31 | 0.15 |
| 6 | 4.70 | 1.001 | 1.443 | 0.998 | 0.442 | 0.446 | 32 | 0.14 |
| 7 | 4.70 | 2.149 | 2.807 | 2.148 | 0.658 | 0.659 | 44 | 0.12 |
| 8 | 4.70 | 2.151 | 2.806 | 2.149 | 0.655 | 0.657 | 45 | 0.11 |
| 9 | 4.70 | 0.002 | 0.073 | 0.003 | 0.071 | 0.069 | 31 | 0.19 |
| 10 | 4.70 | 1.031 | 1.466 | 1.028 | 0.435 | 0.438 | 31 | 0.16 |
| 11 | 4.70 | 2.149 | 2.810 | 2.150 | 0.661 | 0.661 | 41 | 0.12 |
| 12 | 4.70 | 1.041 | 1.473 | 1.041 | 0.432 | 0.432 | 31 | 0.19 |
| 13 | 4.70 | 0.978 | 1.437 | 0.975 | 0.460 | 0.462 | 31 | 0.14 |
| 14 | 4.70 | 0.002 | 0.083 | 0.001 | 0.081 | 0.082 | 31 | 0.18 |
| 15 | 4.70 | 0.998 | 1.464 | 0.996 | 0.466 | 0.469 | 31 | 0.14 |
| 16 | 4.70 | 2.149 | 2.805 | 2.149 | 0.656 | 0.656 | 46 | 0.12 |
| 17 | 4.70 | 1.040 | 1.491 | 1.040 | 0.450 | 0.451 | 32 | 0.15 |
| 18 | 4.70 | 0.001 | 0.092 | 0.004 | 0.091 | 0.088 | 32 | 0.19 |
| 19 | 4.70 | 1.028 | 1.468 | 1.028 | 0.439 | 0.440 | 34 | 0.15 |
| 20 | 4.70 | 2.146 | 2.806 | 2.149 | 0.660 | 0.658 | 51 | 0.14 |
| 21 | 4.70 | 0.977 | 1.415 | 0.978 | 0.438 | 0.437 | 36 | 0.14 |
| 22 | 4.70 | 0.001 | 0.085 | 0.000 | 0.084 | 0.084 | 31 | 0.22 |
| 23 | 4.70 | 0.997 | 1.442 | 0.996 | 0.445 | 0.446 | 35 | 0.14 |
| 24 | 4.70 | 2.149 | 2.806 | 2.148 | 0.657 | 0.658 | 52 | 0.10 |
| 25 | 4.89 | 1.040 | 1.056 | 0.002 | 0.017 | 1.054 | 45 | 0.15 |
| 26 | 4.90 | 0.003 | 0.075 | 0.001 | 0.072 | 0.074 | 34 | 0.13 |
| 27 | 4.95 | 0.976 | 1.863 | 0.996 | 0.887 | 0.867 | 31 | 0.11 |
| 28 | 4.99 | 1.031 | 1.070 | 0.000 | 0.039 | 1.070 | 64 | 0.12 |

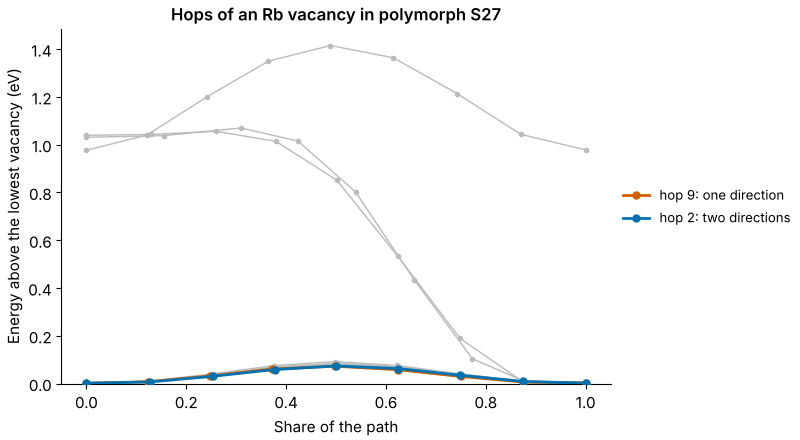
The energy along the ten lowest hops of an Rb vacancy in polymorph S27, with a point for each image of the band. The coloured ones are those that first open a way across the crystal.

The ends also give a vacancy's energy on each kind of site. Where the lowest and highest differ, the vacancy can relax in more than one way.

| Atoms | Lowest end (eV) | Highest end (eV) |
| --- | --- | --- |
| 5 | 0.000 | 0.002 |
| 2 | 0.001 | 0.004 |
| 3 | 0.975 | 0.978 |
| 6 | 0.996 | 1.001 |
| 4 | 1.028 | 1.031 |
| 1 | 1.040 | 1.041 |
| 8 | 2.146 | 2.151 |
| 7 | 2.148 | 2.149 |

An easy hop may only rattle a vacancy between two sites. So the hops and their copies under the symmetry were added in order of their saddles, until they joined a site to its own image in another cell. That saddle, measured from the lowest vacancy, is the barrier to crossing the crystal.

| Crosses | Barrier (eV) | Set by hop |
| --- | --- | --- |
| along [0 1 0] | 0.073 | 9 |
| within the (0 0 1) planes | 0.074 | 2 |

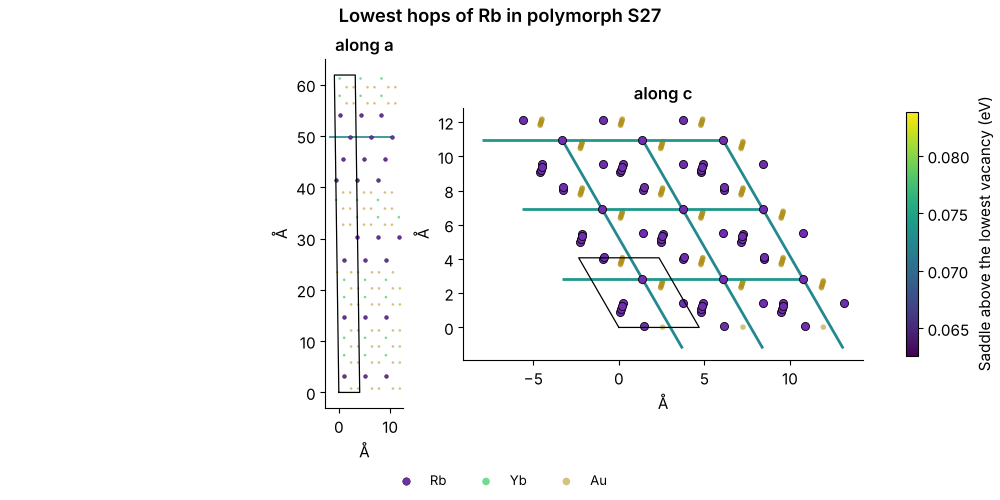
The Rb sites of polymorph S27 (outlined) and the hops between them whose saddles lie at most 0.07 eV above the lowest vacancy, drawn as straight lines and coloured by that height. They cross the crystal within the (0 0 1) planes. The black outline is the smallest cell (a, b, c = 4.70, 4.70, 61.87 Å; α, β, γ = 91°, 90°, 120°), whose axes needn't be the conventional cell's. Hops that overlap in projection may lie at different depths.

A vacancy's strain and charge reach its images, so the limiting hops were found again in 5×4×1 cells (800 sites, 16.3 Å wide). The largest of the changes in a hop's forward barrier, its backward barrier and its saddle's height above the band's lowest point is taken as the error, or 0.01 eV if it's less.

| Hop | The band's energies in the larger box (eV) | Forward and back there (eV) | In the first box (eV) |
| --- | --- | --- | --- |
| 2 | 0.000, 0.003, 0.037, 0.080, 0.099, 0.082, 0.039, 0.003, -0.001 | 0.099, 0.099 | 0.072, 0.072 |
| 9 | 0.000, 0.008, 0.048, 0.092, 0.108, 0.088, 0.043, 0.006, 0.001 | 0.108, 0.107 | 0.071, 0.069 |

An Rb vacancy crosses the crystal along [0 1 0] over 0.07 ± 0.04 eV and within the (0 0 1) planes over 0.07 ± 0.03 eV. The error is the change in the limiting hop's own barrier in a larger box,
  though a way in more directions may need an earlier row's hop too, and share its error. It leaves out any change in that hop's height above the lowest vacancy, and the potential's own error. No chain of the hops tried crosses it in the third direction.

With no vacancies put in, the molecular dynamics of the perfect crystal resolved a D for Rb at 475, 650, 850 and 1025 K. At 1025 K it was 1.9 × 10⁻⁴ cm²/s, with 36 of 72 atoms beyond 2 Å and 36 beyond 6 Å. Of the other atoms 25% went beyond 2 Å, so this may be a part of the box that slid, and not this ion's own motion.

## Hops of a Yb vacancy

Taking out one Yb ion leaves a cell of charge -2, by the nominal charges, and that was given to the potential. The box was 3×3×1 cells, with 360 sites and a width of 12.2 Å. All energies are differences at one charge. In P1 the cell's 8 Yb sites are of 8 kinds, with 52 distinct hops of up to 6.5 Å. The shortest, and any others needed to join the sites, were calculated, 24 in all. A longer hop, or a way through another element's sites, can be easier, so the barriers below are upper bounds in that respect.

For each hop both ends were relaxed, and a band of seven images between them was relaxed with its highest image climbing to the saddle, until no nudged force was over 0.03 eV/Å. Each band follows, with the moving ion's fractional coordinates. Energies are measured from the lowest point of all the bands, which is the vacancy's lowest form and can lie between two sites. A band can settle on a ridge or fail to converge, so those that failed, and those within 0.25 eV of the highest crossing, were tried twice more from other starts. The lowest is kept.

Hop 1 takes the ion from the site of atom 12 in cell [0 −1 0] to that of atom 11. At the highest image its neighbours are Au at 2.86, Au at 2.86, Au at 2.86, Au at 2.86, Au at 2.86, Au at 2.86 Å. The tries that converged had saddles at 0.988, 0.987 and 0.987 eV.

| Path (Å) | x | y | z | Energy (eV) |
| --- | --- | --- | --- | --- |
| 0.00 | 0.302 | -0.009 | 0.557 | 0.020 |
| 0.45 | 0.301 | -0.009 | 0.559 | 0.054 |
| 0.92 | 0.302 | -0.008 | 0.565 | 0.319 |
| 1.38 | 0.303 | -0.007 | 0.572 | 0.773 |
| 1.84 | 0.304 | -0.005 | 0.579 | 0.987 |
| 2.31 | 0.306 | -0.004 | 0.587 | 0.759 |
| 2.76 | 0.307 | -0.002 | 0.594 | 0.304 |
| 3.21 | 0.307 | -0.001 | 0.600 | 0.040 |
| 3.67 | 0.308 | 0.000 | 0.602 | 0.000 |

Hop 2 takes the ion from the site of atom 14 in cell [0 0 0] to that of atom 13. At the highest image its neighbours are Au at 2.86, Au at 2.86, Au at 2.86, Au at 2.86, Au at 2.86, Au at 2.86 Å. The tries that converged had saddles at 1.096, 1.095 and 1.096 eV.

| Path (Å) | x | y | z | Energy (eV) |
| --- | --- | --- | --- | --- |
| 0.00 | 0.200 | 0.322 | 0.304 | 0.032 |
| 0.38 | 0.199 | 0.323 | 0.306 | 0.051 |
| 0.75 | 0.200 | 0.324 | 0.311 | 0.222 |
| 1.11 | 0.201 | 0.325 | 0.316 | 0.572 |
| 1.47 | 0.202 | 0.326 | 0.322 | 0.941 |
| 1.85 | 0.202 | 0.327 | 0.328 | 1.095 |
| 2.46 | 0.204 | 0.329 | 0.337 | 0.735 |
| 3.05 | 0.205 | 0.331 | 0.346 | 0.223 |
| 3.65 | 0.208 | 0.333 | 0.351 | 0.135 |

Hop 3 takes the ion from the site of atom 10 in cell [0 0 0] to that of atom 9. At the highest image its neighbours are Au at 2.86, Au at 2.86, Au at 2.86, Au at 2.86, Au at 2.86, Au at 2.86 Å. The tries that converged had saddles at 1.122, 1.121 and 1.120 eV.

| Path (Å) | x | y | z | Energy (eV) |
| --- | --- | --- | --- | --- |
| 0.00 | 0.143 | 0.243 | 0.938 | 0.143 |
| 0.47 | 0.144 | 0.242 | 0.941 | 0.165 |
| 0.93 | 0.145 | 0.243 | 0.947 | 0.405 |
| 1.41 | 0.146 | 0.244 | 0.954 | 0.878 |
| 1.90 | 0.147 | 0.246 | 0.962 | 1.120 |
| 2.35 | 0.148 | 0.247 | 0.969 | 0.899 |
| 2.81 | 0.149 | 0.249 | 0.976 | 0.412 |
| 3.28 | 0.150 | 0.250 | 0.982 | 0.090 |
| 3.75 | 0.150 | 0.252 | 0.985 | 0.053 |

Hop 4 takes the ion from the site of atom 16 in cell [0 0 0] to that of atom 15. At the highest image its neighbours are Au at 2.86, Au at 2.86, Au at 2.86, Au at 2.86, Au at 2.86, Au at 2.86 Å. The tries that converged had saddles at 1.228, 1.225 and 1.227 eV.

| Path (Å) | x | y | z | Energy (eV) |
| --- | --- | --- | --- | --- |
| 0.00 | 0.172 | 0.281 | 0.121 | 0.160 |
| 0.36 | 0.171 | 0.281 | 0.123 | 0.181 |
| 0.73 | 0.172 | 0.282 | 0.128 | 0.358 |
| 1.10 | 0.173 | 0.283 | 0.133 | 0.727 |
| 1.47 | 0.174 | 0.285 | 0.139 | 1.089 |
| 1.83 | 0.175 | 0.286 | 0.145 | 1.225 |
| 2.41 | 0.176 | 0.288 | 0.154 | 0.867 |
| 3.01 | 0.178 | 0.290 | 0.163 | 0.288 |
| 3.61 | 0.178 | 0.291 | 0.168 | 0.163 |

Hop 5 takes the ion from the site of atom 9 in cell [−1 0 0] to that of atom 9. At the highest image its neighbours are Au at 2.86, Au at 2.86, Au at 2.89, Au at 2.89, Au at 3.37, Au at 3.38 Å. The tries that converged had saddles at 1.731, 1.723 and 1.724 eV.

| Path (Å) | x | y | z | Energy (eV) |
| --- | --- | --- | --- | --- |
| 0.00 | -0.860 | 0.252 | 0.989 | 0.144 |
| 1.17 | -0.807 | 0.253 | 0.991 | 0.383 |
| 2.33 | -0.721 | 0.254 | 0.994 | 0.907 |
| 3.48 | -0.565 | 0.254 | 0.997 | 1.419 |
| 4.64 | -0.341 | 0.254 | 0.998 | 1.723 |
| 5.79 | -0.118 | 0.254 | 0.996 | 1.391 |
| 6.94 | 0.030 | 0.253 | 0.993 | 0.884 |
| 8.08 | 0.113 | 0.253 | 0.991 | 0.371 |
| 9.22 | 0.163 | 0.252 | 0.989 | 0.144 |

Hop 6 takes the ion from the site of atom 10 in cell [−1 0 0] to that of atom 10. At the highest image its neighbours are Au at 2.87, Au at 2.88, Au at 2.89, Au at 2.89, Au at 3.52, Au at 3.53 Å. The tries that converged had saddles at 1.918, 1.920 and 1.920 eV.

| Path (Å) | x | y | z | Energy (eV) |
| --- | --- | --- | --- | --- |
| 0.00 | -0.869 | 0.242 | 0.934 | 0.053 |
| 1.04 | -0.810 | 0.241 | 0.933 | 0.290 |
| 2.06 | -0.704 | 0.241 | 0.930 | 0.933 |
| 3.09 | -0.558 | 0.241 | 0.927 | 1.598 |
| 4.11 | -0.361 | 0.241 | 0.925 | 1.918 |
| 5.13 | -0.165 | 0.241 | 0.927 | 1.617 |
| 6.16 | -0.015 | 0.241 | 0.930 | 0.958 |
| 7.19 | 0.094 | 0.241 | 0.933 | 0.296 |
| 8.24 | 0.153 | 0.240 | 0.934 | 0.053 |

Hop 7 takes the ion from the site of atom 11 in cell [−1 0 0] to that of atom 11. At the highest image its neighbours are Au at 2.87, Au at 2.88, Au at 2.89, Au at 2.89, Au at 3.45, Au at 3.48 Å. The tries that converged had saddles at 1.854, 1.854 and 1.849 eV.

| Path (Å) | x | y | z | Energy (eV) |
| --- | --- | --- | --- | --- |
| 0.00 | -0.703 | 0.001 | 0.607 | 0.023 |
| 1.04 | -0.647 | 0.005 | 0.608 | 0.225 |
| 2.09 | -0.544 | 0.006 | 0.611 | 0.812 |
| 3.16 | -0.394 | 0.010 | 0.614 | 1.514 |
| 4.25 | -0.184 | 0.019 | 0.616 | 1.849 |
| 5.31 | 0.016 | 0.011 | 0.614 | 1.541 |
| 6.38 | 0.165 | 0.006 | 0.611 | 0.853 |
| 7.44 | 0.271 | 0.005 | 0.608 | 0.242 |
| 8.50 | 0.322 | 0.002 | 0.607 | 0.021 |

Hop 8 takes the ion from the site of atom 12 in cell [−1 0 0] to that of atom 12. At the highest image its neighbours are Au at 2.87, Au at 2.88, Au at 2.88, Au at 2.89, Au at 3.53, Au at 3.53 Å. The tries that converged had saddles at 1.859, 1.858 and 1.857 eV.

| Path (Å) | x | y | z | Energy (eV) |
| --- | --- | --- | --- | --- |
| 0.00 | -0.712 | 0.989 | 0.552 | 0.001 |
| 1.01 | -0.651 | 0.987 | 0.551 | 0.225 |
| 2.05 | -0.542 | 0.986 | 0.548 | 0.868 |
| 3.07 | -0.397 | 0.982 | 0.545 | 1.544 |
| 4.09 | -0.202 | 0.981 | 0.544 | 1.857 |
| 5.09 | -0.007 | 0.984 | 0.545 | 1.545 |
| 6.09 | 0.141 | 0.985 | 0.548 | 0.895 |
| 7.09 | 0.250 | 0.987 | 0.551 | 0.252 |
| 8.11 | 0.313 | 0.990 | 0.552 | 0.003 |

Hop 9 takes the ion from the site of atom 13 in cell [−1 0 0] to that of atom 13. At the highest image its neighbours are Au at 2.87, Au at 2.87, Au at 2.88, Au at 2.88, Au at 3.52, Au at 3.53 Å. The tries that converged had saddles at 1.894, 1.893 and 1.893 eV.

| Path (Å) | x | y | z | Energy (eV) |
| --- | --- | --- | --- | --- |
| 0.00 | -0.803 | 0.333 | 0.355 | 0.032 |
| 0.99 | -0.743 | 0.332 | 0.356 | 0.280 |
| 1.98 | -0.637 | 0.332 | 0.359 | 0.910 |
| 2.98 | -0.492 | 0.332 | 0.362 | 1.569 |
| 3.98 | -0.298 | 0.332 | 0.364 | 1.893 |
| 5.00 | -0.103 | 0.332 | 0.362 | 1.590 |
| 6.02 | 0.046 | 0.332 | 0.359 | 0.912 |
| 7.05 | 0.157 | 0.332 | 0.356 | 0.261 |
| 8.06 | 0.219 | 0.333 | 0.355 | 0.031 |

Hop 10 takes the ion from the site of atom 14 in cell [−1 0 0] to that of atom 14. At the highest image its neighbours are Au at 2.86, Au at 2.87, Au at 2.89, Au at 2.90, Au at 3.39, Au at 3.39 Å. The tries that converged had saddles at 1.721, 1.722 and 1.717 eV.

| Path (Å) | x | y | z | Energy (eV) |
| --- | --- | --- | --- | --- |
| 0.00 | -0.810 | 0.321 | 0.300 | 0.133 |
| 1.15 | -0.755 | 0.320 | 0.298 | 0.398 |
| 2.27 | -0.668 | 0.320 | 0.296 | 0.918 |
| 3.40 | -0.515 | 0.322 | 0.293 | 1.421 |
| 4.52 | -0.301 | 0.320 | 0.291 | 1.717 |
| 5.65 | -0.084 | 0.322 | 0.293 | 1.420 |
| 6.78 | 0.069 | 0.321 | 0.296 | 0.915 |
| 7.91 | 0.155 | 0.320 | 0.298 | 0.395 |
| 9.06 | 0.210 | 0.320 | 0.300 | 0.135 |

Hop 11 takes the ion from the site of atom 15 in cell [−1 0 0] to that of atom 15. At the highest image its neighbours are Au at 2.87, Au at 2.87, Au at 2.89, Au at 2.89, Au at 3.39, Au at 3.40 Å. The tries that converged had saddles at 1.749, 1.749 and 1.749 eV.

| Path (Å) | x | y | z | Energy (eV) |
| --- | --- | --- | --- | --- |
| 0.00 | -0.831 | 0.292 | 0.172 | 0.162 |
| 1.14 | -0.775 | 0.293 | 0.174 | 0.422 |
| 2.28 | -0.688 | 0.293 | 0.176 | 0.945 |
| 3.41 | -0.533 | 0.295 | 0.180 | 1.449 |
| 4.54 | -0.318 | 0.295 | 0.182 | 1.749 |
| 5.66 | -0.103 | 0.295 | 0.180 | 1.450 |
| 6.78 | 0.049 | 0.294 | 0.176 | 0.949 |
| 7.92 | 0.135 | 0.293 | 0.174 | 0.427 |
| 9.05 | 0.190 | 0.292 | 0.172 | 0.161 |

Hop 12 takes the ion from the site of atom 16 in cell [−1 0 0] to that of atom 16. At the highest image its neighbours are Au at 2.86, Au at 2.87, Au at 2.88, Au at 2.89, Au at 3.39, Au at 3.39 Å. The tries that converged had saddles at 1.752, 1.753 and 1.744 eV.

| Path (Å) | x | y | z | Energy (eV) |
| --- | --- | --- | --- | --- |
| 0.00 | -0.839 | 0.279 | 0.117 | 0.163 |
| 1.15 | -0.786 | 0.279 | 0.115 | 0.407 |
| 2.29 | -0.704 | 0.280 | 0.113 | 0.921 |
| 3.44 | -0.550 | 0.279 | 0.110 | 1.428 |
| 4.58 | -0.329 | 0.279 | 0.108 | 1.744 |
| 5.72 | -0.109 | 0.279 | 0.110 | 1.429 |
| 6.87 | 0.048 | 0.280 | 0.113 | 0.924 |
| 8.01 | 0.128 | 0.279 | 0.115 | 0.411 |
| 9.15 | 0.181 | 0.280 | 0.117 | 0.162 |

Hop 13 takes the ion from the site of atom 15 in cell [0 −1 0] to that of atom 15. At the highest image its neighbours are Au at 2.86, Au at 2.86, Au at 2.89, Au at 2.89, Au at 3.36, Au at 3.37 Å. The tries that converged had saddles at 1.751, 1.743 and 1.749 eV.

| Path (Å) | x | y | z | Energy (eV) |
| --- | --- | --- | --- | --- |
| 0.00 | 0.180 | -0.718 | 0.172 | 0.162 |
| 1.18 | 0.180 | -0.663 | 0.174 | 0.416 |
| 2.34 | 0.181 | -0.577 | 0.177 | 0.942 |
| 3.49 | 0.181 | -0.416 | 0.180 | 1.455 |
| 4.63 | 0.181 | -0.194 | 0.181 | 1.743 |
| 5.76 | 0.181 | 0.023 | 0.180 | 1.411 |
| 6.89 | 0.181 | 0.173 | 0.176 | 0.910 |
| 8.02 | 0.180 | 0.253 | 0.174 | 0.404 |
| 9.15 | 0.180 | 0.303 | 0.172 | 0.162 |

Hop 14 takes the ion from the site of atom 9 in cell [0 −1 0] to that of atom 9. At the highest image its neighbours are Au at 2.87, Au at 2.87, Au at 2.90, Au at 2.90, Au at 3.40, Au at 3.40 Å. The tries that converged had saddles at 1.729, 1.732 and 1.731 eV.

| Path (Å) | x | y | z | Energy (eV) |
| --- | --- | --- | --- | --- |
| 0.00 | 0.151 | -0.759 | 0.989 | 0.143 |
| 1.14 | 0.152 | -0.702 | 0.991 | 0.403 |
| 2.28 | 0.153 | -0.614 | 0.993 | 0.928 |
| 3.41 | 0.154 | -0.459 | 0.997 | 1.435 |
| 4.53 | 0.154 | -0.244 | 0.999 | 1.729 |
| 5.65 | 0.154 | -0.031 | 0.997 | 1.433 |
| 6.78 | 0.153 | 0.121 | 0.993 | 0.930 |
| 7.91 | 0.153 | 0.208 | 0.991 | 0.407 |
| 9.05 | 0.151 | 0.263 | 0.989 | 0.142 |

Hop 15 takes the ion from the site of atom 10 in cell [0 −1 0] to that of atom 10. At the highest image its neighbours are Au at 2.87, Au at 2.88, Au at 2.88, Au at 2.88, Au at 3.50, Au at 3.52 Å. The tries that converged had saddles at 1.920, 1.919 and 1.920 eV.

| Path (Å) | x | y | z | Energy (eV) |
| --- | --- | --- | --- | --- |
| 0.00 | 0.142 | -0.770 | 0.934 | 0.054 |
| 1.01 | 0.140 | -0.711 | 0.933 | 0.297 |
| 2.02 | 0.139 | -0.602 | 0.930 | 0.945 |
| 3.04 | 0.137 | -0.455 | 0.927 | 1.616 |
| 4.04 | 0.132 | -0.264 | 0.926 | 1.919 |
| 5.08 | 0.136 | -0.062 | 0.927 | 1.580 |
| 6.10 | 0.139 | 0.086 | 0.930 | 0.883 |
| 7.12 | 0.141 | 0.192 | 0.933 | 0.268 |
| 8.12 | 0.143 | 0.253 | 0.934 | 0.053 |

Hop 16 takes the ion from the site of atom 11 in cell [0 −1 0] to that of atom 11. At the highest image its neighbours are Au at 2.87, Au at 2.88, Au at 2.89, Au at 2.89, Au at 3.48, Au at 3.50 Å. The tries that converged had saddles at 1.855, 1.856 and 1.856 eV.

| Path (Å) | x | y | z | Energy (eV) |
| --- | --- | --- | --- | --- |
| 0.00 | 0.308 | -1.011 | 0.607 | 0.023 |
| 1.04 | 0.307 | -0.955 | 0.608 | 0.250 |
| 2.07 | 0.306 | -0.848 | 0.611 | 0.865 |
| 3.10 | 0.304 | -0.701 | 0.614 | 1.539 |
| 4.12 | 0.299 | -0.508 | 0.615 | 1.855 |
| 5.17 | 0.304 | -0.304 | 0.614 | 1.548 |
| 6.21 | 0.306 | -0.154 | 0.611 | 0.863 |
| 7.27 | 0.307 | -0.045 | 0.608 | 0.241 |
| 8.33 | 0.309 | 0.014 | 0.607 | 0.020 |

Hop 17 takes the ion from the site of atom 12 in cell [0 −1 0] to that of atom 12. At the highest image its neighbours are Au at 2.87, Au at 2.87, Au at 2.88, Au at 2.88, Au at 3.53, Au at 3.54 Å. The tries that converged had saddles at 1.853, 1.850 and 1.850 eV.

| Path (Å) | x | y | z | Energy (eV) |
| --- | --- | --- | --- | --- |
| 0.00 | 0.300 | -0.025 | 0.552 | 0.000 |
| 0.97 | 0.300 | 0.034 | 0.551 | 0.224 |
| 1.97 | 0.300 | 0.140 | 0.548 | 0.846 |
| 2.98 | 0.300 | 0.286 | 0.546 | 1.519 |
| 4.02 | 0.300 | 0.483 | 0.544 | 1.850 |
| 5.04 | 0.300 | 0.680 | 0.546 | 1.536 |
| 6.07 | 0.300 | 0.831 | 0.548 | 0.856 |
| 7.08 | 0.301 | 0.938 | 0.551 | 0.224 |
| 8.06 | 0.301 | 1.002 | 0.552 | 0.003 |

Hop 18 takes the ion from the site of atom 13 in cell [0 −1 0] to that of atom 13. At the highest image its neighbours are Au at 2.87, Au at 2.88, Au at 2.88, Au at 2.89, Au at 3.52, Au at 3.53 Å. The tries that converged had saddles at 1.886, 1.887 and 1.886 eV.

| Path (Å) | x | y | z | Energy (eV) |
| --- | --- | --- | --- | --- |
| 0.00 | 0.207 | -0.678 | 0.355 | 0.031 |
| 1.01 | 0.207 | -0.614 | 0.356 | 0.272 |
| 2.04 | 0.207 | -0.502 | 0.359 | 0.934 |
| 3.06 | 0.207 | -0.353 | 0.362 | 1.595 |
| 4.07 | 0.207 | -0.158 | 0.364 | 1.886 |
| 5.07 | 0.207 | 0.034 | 0.362 | 1.564 |
| 6.07 | 0.207 | 0.178 | 0.359 | 0.917 |
| 7.06 | 0.207 | 0.283 | 0.356 | 0.281 |
| 8.06 | 0.208 | 0.345 | 0.355 | 0.031 |

Hop 19 takes the ion from the site of atom 14 in cell [0 −1 0] to that of atom 14. At the highest image its neighbours are Au at 2.87, Au at 2.87, Au at 2.90, Au at 2.90, Au at 3.40, Au at 3.40 Å. The tries that converged had saddles at 1.722, 1.721 and 1.722 eV.

| Path (Å) | x | y | z | Energy (eV) |
| --- | --- | --- | --- | --- |
| 0.00 | 0.199 | -0.690 | 0.300 | 0.135 |
| 1.13 | 0.198 | -0.637 | 0.298 | 0.392 |
| 2.27 | 0.198 | -0.552 | 0.296 | 0.911 |
| 3.40 | 0.197 | -0.397 | 0.293 | 1.420 |
| 4.54 | 0.197 | -0.181 | 0.291 | 1.721 |
| 5.66 | 0.197 | 0.035 | 0.293 | 1.424 |
| 6.79 | 0.198 | 0.191 | 0.296 | 0.915 |
| 7.93 | 0.198 | 0.277 | 0.298 | 0.396 |
| 9.06 | 0.200 | 0.332 | 0.300 | 0.134 |

Hop 20 takes the ion from the site of atom 16 in cell [0 −1 0] to that of atom 16. At the highest image its neighbours are Au at 2.86, Au at 2.87, Au at 2.89, Au at 2.89, Au at 3.39, Au at 3.39 Å. The tries that converged had saddles at 1.752, 1.745 and 1.752 eV.

| Path (Å) | x | y | z | Energy (eV) |
| --- | --- | --- | --- | --- |
| 0.00 | 0.171 | -0.731 | 0.117 | 0.162 |
| 1.15 | 0.172 | -0.676 | 0.115 | 0.422 |
| 2.28 | 0.170 | -0.592 | 0.113 | 0.940 |
| 3.41 | 0.169 | -0.440 | 0.110 | 1.440 |
| 4.54 | 0.168 | -0.223 | 0.108 | 1.745 |
| 5.66 | 0.169 | -0.005 | 0.110 | 1.438 |
| 6.79 | 0.170 | 0.148 | 0.113 | 0.939 |
| 7.93 | 0.172 | 0.236 | 0.115 | 0.421 |
| 9.07 | 0.171 | 0.290 | 0.117 | 0.162 |

Hop 21 takes the ion from the site of atom 15 in cell [−1 −1 0] to that of atom 15. At the highest image its neighbours are Au at 2.87, Au at 2.87, Au at 2.89, Au at 2.89, Au at 3.39, Au at 3.39 Å. The tries that converged had saddles at 1.751, 1.749 and 1.749 eV.

| Path (Å) | x | y | z | Energy (eV) |
| --- | --- | --- | --- | --- |
| 0.00 | -0.831 | -0.718 | 0.172 | 0.162 |
| 1.14 | -0.774 | -0.661 | 0.174 | 0.422 |
| 2.28 | -0.687 | -0.574 | 0.176 | 0.946 |
| 3.41 | -0.533 | -0.420 | 0.180 | 1.449 |
| 4.53 | -0.318 | -0.204 | 0.182 | 1.749 |
| 5.65 | -0.104 | 0.009 | 0.180 | 1.452 |
| 6.77 | 0.049 | 0.162 | 0.176 | 0.951 |
| 7.91 | 0.135 | 0.248 | 0.174 | 0.428 |
| 9.05 | 0.190 | 0.303 | 0.172 | 0.162 |

Hop 22 takes the ion from the site of atom 9 in cell [−1 −1 0] to that of atom 9. At the highest image its neighbours are Au at 2.86, Au at 2.86, Au at 2.89, Au at 2.89, Au at 3.37, Au at 3.37 Å. The tries that converged had saddles at 1.731, 1.723 and 1.730 eV.

| Path (Å) | x | y | z | Energy (eV) |
| --- | --- | --- | --- | --- |
| 0.00 | -0.860 | -0.758 | 0.989 | 0.144 |
| 1.17 | -0.807 | -0.705 | 0.991 | 0.380 |
| 2.34 | -0.722 | -0.620 | 0.994 | 0.904 |
| 3.49 | -0.563 | -0.462 | 0.997 | 1.422 |
| 4.65 | -0.339 | -0.237 | 0.998 | 1.723 |
| 5.80 | -0.118 | -0.016 | 0.996 | 1.392 |
| 6.93 | 0.032 | 0.133 | 0.993 | 0.885 |
| 8.06 | 0.112 | 0.213 | 0.991 | 0.379 |
| 9.18 | 0.161 | 0.262 | 0.989 | 0.143 |

Hop 23 takes the ion from the site of atom 10 in cell [−1 −1 0] to that of atom 10. At the highest image its neighbours are Au at 2.88, Au at 2.88, Au at 2.89, Au at 2.89, Au at 3.52, Au at 3.53 Å. The tries that converged had saddles at 1.912, 1.910 and 1.912 eV.

| Path (Å) | x | y | z | Energy (eV) |
| --- | --- | --- | --- | --- |
| 0.00 | -0.870 | -0.772 | 0.934 | 0.052 |
| 1.02 | -0.812 | -0.713 | 0.933 | 0.278 |
| 2.06 | -0.703 | -0.604 | 0.930 | 0.918 |
| 3.09 | -0.554 | -0.455 | 0.927 | 1.598 |
| 4.13 | -0.355 | -0.257 | 0.925 | 1.910 |
| 5.15 | -0.161 | -0.062 | 0.927 | 1.588 |
| 6.17 | -0.012 | 0.087 | 0.930 | 0.914 |
| 7.19 | 0.092 | 0.190 | 0.933 | 0.285 |
| 8.22 | 0.154 | 0.252 | 0.934 | 0.052 |

Hop 24 takes the ion from the site of atom 11 in cell [−1 −1 0] to that of atom 11. At the highest image its neighbours are Au at 2.87, Au at 2.88, Au at 2.89, Au at 2.89, Au at 3.46, Au at 3.48 Å. The tries that converged had saddles at 1.849, 1.853 and 1.853 eV.

| Path (Å) | x | y | z | Energy (eV) |
| --- | --- | --- | --- | --- |
| 0.00 | -0.704 | -1.012 | 0.607 | 0.020 |
| 1.03 | -0.648 | -0.958 | 0.608 | 0.222 |
| 2.07 | -0.544 | -0.856 | 0.610 | 0.788 |
| 3.13 | -0.394 | -0.709 | 0.613 | 1.505 |
| 4.20 | -0.186 | -0.509 | 0.615 | 1.849 |
| 5.25 | 0.011 | -0.305 | 0.613 | 1.542 |
| 6.30 | 0.160 | -0.152 | 0.611 | 0.842 |
| 7.35 | 0.266 | -0.044 | 0.608 | 0.239 |
| 8.41 | 0.321 | 0.015 | 0.607 | 0.023 |

A hop's forward barrier is its saddle less its start, and its backward one the saddle less its end. The last column is the furthest that any other atom ends from where it began, which is large when the hop rearranges its surroundings.

| Hop | Length (Å) | Start (eV) | Saddle (eV) | End (eV) | Forward (eV) | Back (eV) | Steps | Others move (Å) |
| --- | --- | --- | --- | --- | --- | --- | --- | --- |
| 1 | 3.36 | 0.020 | 0.987 | 0.000 | 0.967 | 0.987 | 52 | 0.26 |
| 2 | 3.38 | 0.032 | 1.095 | 0.135 | 1.063 | 0.960 | 53 | 0.22 |
| 3 | 3.38 | 0.143 | 1.120 | 0.053 | 0.978 | 1.067 | 76 | 0.22 |
| 4 | 3.39 | 0.160 | 1.225 | 0.163 | 1.064 | 1.062 | 59 | 0.12 |
| 5 | 4.70 | 0.144 | 1.723 | 0.144 | 1.579 | 1.579 | 61 | 0.24 |
| 6 | 4.70 | 0.053 | 1.918 | 0.053 | 1.866 | 1.865 | 40 | 0.30 |
| 7 | 4.70 | 0.023 | 1.849 | 0.021 | 1.826 | 1.829 | 44 | 0.33 |
| 8 | 4.70 | 0.001 | 1.857 | 0.003 | 1.856 | 1.855 | 36 | 0.35 |
| 9 | 4.70 | 0.032 | 1.893 | 0.031 | 1.861 | 1.862 | 35 | 0.31 |
| 10 | 4.70 | 0.133 | 1.717 | 0.135 | 1.584 | 1.583 | 62 | 0.24 |
| 11 | 4.70 | 0.162 | 1.749 | 0.161 | 1.587 | 1.587 | 61 | 0.24 |
| 12 | 4.70 | 0.163 | 1.744 | 0.162 | 1.581 | 1.582 | 63 | 0.24 |
| 13 | 4.70 | 0.162 | 1.743 | 0.162 | 1.581 | 1.582 | 61 | 0.24 |
| 14 | 4.70 | 0.143 | 1.729 | 0.142 | 1.586 | 1.587 | 61 | 0.24 |
| 15 | 4.70 | 0.054 | 1.919 | 0.053 | 1.865 | 1.866 | 41 | 0.30 |
| 16 | 4.70 | 0.023 | 1.855 | 0.020 | 1.833 | 1.835 | 43 | 0.34 |
| 17 | 4.70 | 0.000 | 1.850 | 0.003 | 1.850 | 1.847 | 38 | 0.36 |
| 18 | 4.70 | 0.031 | 1.886 | 0.031 | 1.855 | 1.855 | 36 | 0.32 |
| 19 | 4.70 | 0.135 | 1.721 | 0.134 | 1.586 | 1.587 | 55 | 0.25 |
| 20 | 4.70 | 0.162 | 1.745 | 0.162 | 1.583 | 1.583 | 62 | 0.24 |
| 21 | 4.70 | 0.162 | 1.749 | 0.162 | 1.587 | 1.587 | 61 | 0.24 |
| 22 | 4.70 | 0.144 | 1.723 | 0.143 | 1.579 | 1.580 | 62 | 0.24 |
| 23 | 4.70 | 0.052 | 1.910 | 0.052 | 1.859 | 1.858 | 35 | 0.32 |
| 24 | 4.70 | 0.020 | 1.849 | 0.023 | 1.829 | 1.826 | 50 | 0.33 |
